# Isotope shifts of the vibrations: KLuBr4, polymorph S2

The nominal charges in KLuBr4 are K +1, Lu +3 and Br -1.

The modes are from r²SCAN+rVV10, in our DFT code.

Changing an isotope changes the masses and leaves the force constants alone, so the shifts show which atoms each line belongs to. The dynamical matrix was built again from the force constants that were calculated for the vibrations at Γ, with each of the elements below in turn given another mass, and modes were paired by the overlap of their eigenvectors. A star marks a pair whose squared overlap is under 0.7, where the new mass mixes neighbouring modes and the shift means little. The masses are physical constants.

| Element | Usual mass (amu) | Substituted mass (amu) |
| --- | --- | --- |
| K | 39.098 | 40.962 |
| Br | 79.904 | 80.916 |

| cm⁻¹ | Symmetry | K's share (%), and shift with ⁴¹K (cm⁻¹) | Br's share (%), and shift with ⁸¹Br (cm⁻¹) |
| --- | --- | --- | --- |
| 19.8 | Bu | 3, -0.01 | 57, -0.07 |
| 20.7 | Au | 2, -0.01 | 63, -0.08 |
| 22.8 | Bg | 11, -0.06 | 76, -0.11 |
| 28.6 | Ag | 14, -0.10 | 74, -0.13 |
| 34.3 | Au | 20, -0.17 | 76, -0.16 |
| 36.5 | Ag | 12, -0.11 | 81, -0.19 |
| 37.9 | Au | 0, 0.00 | 62, -0.15 |
| 39.9 | Bg | 9, -0.09 | 88, -0.22 |
| 42.2 | Ag | 10, -0.09 | 85, -0.23 |
| 42.2 | Bu | 7, -0.07 | 93, -0.25 |
| 48.0 | Bu | 18, -0.21 | 80, -0.24 |
| 49.3 | Au | 10, -0.12 | 85, -0.26 |
| 52.7 | Bg | 3, -0.04 | 86, -0.28 |
| 53.9 | Ag | 16, -0.21 | 45, -0.15 |
| 57.6 | Bg | 7, -0.09 | 64, -0.23 |
| 58.1 | Ag | 8, -0.11 | 58, -0.21 |
| 58.1 | Au | 12, -0.17 | 80, -0.29 |
| 60.5 | Bg | 24, -0.35 | 47, -0.18 |
| 61.9 | Bu | 5, -0.08 | 82, -0.32 |
| 64.1 | Ag | 17, -0.26 | 78, -0.32 |
| 65.2 | Bg | 6, -0.09 | 75, -0.31 |
| 68.2 | Bu | 10, -0.17 | 75, -0.32 |
| 68.4 | Au | 8, -0.14 | 64, -0.28 |
| 73.6 | Bg | 27, -0.51 | 63, -0.30 |
| 75.0 | Ag | 5, -0.10 | 88, -0.41 |
| 75.8 | Au | 43, -0.77 | 55, -0.26 |
| 79.1 | Bg | 31, -0.54 | 58, -0.28 |
| 79.3 | Bu | 71, -1.32 | 24, -0.12 |
| 79.3 | Ag | 28, -0.50 | 55, -0.27 |
| 84.1 | Bg | 25, -0.48 | 40, -0.21 |
| 85.3 | Bu | 14, -0.26 | 72, -0.38 |
| 85.5 | Au | 26, -0.71 | 67, -0.37 |
| 86.9 | Ag | 18, -0.43 | 41, -0.22 |
| 87.4 | Au | 49, -0.79 | 46, -0.24 |
| 90.9 | Bu | 34, -0.78 | 61, -0.35 |
| 91.9 | Ag | 54, -1.07 | 23, -0.14 |
| 93.8 | Bg | 25, -0.53 | 41, -0.24 |
| 95.0 | Bu | 52, -1.06 | 40, -0.24 |
| 100.0 | Bg | 63, -1.41 | 34, -0.21 |
| 107.2 | Au | 31, -0.75 | 67, -0.45 |
| 107.6 | Ag | 33, -0.79 | 66, -0.44 |
| 111.5 | Au | 72, -1.85 | 23, -0.16 |
| 113.7 | Ag | 75, -1.95 | 22, -0.16 |
| 121.8 | Bu | 57, -1.64 | 41, -0.32 |
| 125.6 | Bg | 21, -0.68 | 78, -0.62 |
| 129.2 | Au | 6, -0.17 | 89, -0.72 |
| 130.1 | Bu | 11, -0.28 | 82, -0.66 |
| 131.4 | Ag | 4, -0.12 | 94, -0.77 |
| 132.9 | Bg | 9, -0.28 | 89, -0.75 |
| 134.2 | Bu | 0, -0.01 | 89, -0.75 |
| 136.2 | Au | 7, -0.21 | 87, -0.75 |
| 138.4 | Ag | 7, -0.19 | 90, -0.78 |
| 141.7 | Bg | 36, -1.08 | 62, -0.54 |
| 158.7 | Ag | 0, -0.01 | 90, -0.90 |
| 158.8 | Bg | 1, -0.03 | 91, -0.91 |
| 162.6 | Au | 1, -0.02 | 68, -0.69 |
| 164.2 | Bu | 1, -0.03 | 76, -0.78 |
| 166.2 | Bu | 0, 0.00 | 76, -0.79 |
| 169.2 | Au | 2, -0.06 | 95, -1.01 |
| 171.8 | Bg | 0, -0.01 | 75, -0.80 |
| 172.5 | Ag | 0, -0.01 | 74, -0.80 |
| 177.6 | Bu | 1, -0.02 | 67, -0.75 |
| 180.2 | Ag | 0, -0.02 | 65, -0.74 |
| 181.5 | Au | 1, -0.05 | 56, -0.63 |
| 181.9 | Bg | 0, -0.01 | 67, -0.77 |
| 184.7 | Bu | 0, -0.01 | 66, -0.76 |
| 193.7 | Ag | 1, -0.03 | 70, -0.85 |
| 196.9 | Bg | 2, -0.08 | 66, -0.81 |
| 205.6 | Au | 1, -0.05 | 59, -0.75 |

For a small change of mass, or a mode that the element dominates, and unless the mode mixes with a near one of its own symmetry, a shift is close to ω[√(1 − s(1 − m/m′)) − 1], where m and m′ are the two masses and s is the element's share of the kinetic energy. That is exact for a diatomic molecule, and for any mode to first order in the change of mass. For the mode at 114 cm⁻¹ (Ag) with ⁴¹K that is 113.7 × [√(1 − 0.745 × 0.0455) − 1] = -1.94 cm⁻¹, against -1.95 from the whole matrix. The shifts are harmonic, and leave out the change of volume and the disorder of a mixture of isotopes.

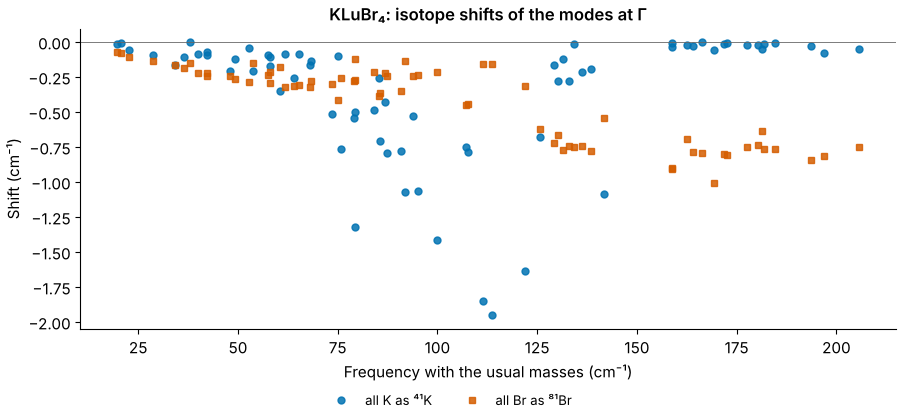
How far each real mode at Γ of polymorph S2 of KLuBr4 moves when all atoms of one element are given another isotope's mass.
